# Powder patterns and thermal motion: HfMo3F22, polymorph S2

DFT here is VASP in r²SCAN+rVV10.

The nominal charges in HfMo3F22 are Hf +4, Mo +6 and F -1.

The phonons here are calculated in the learned interatomic potential that was used for the structure search.

A powder pattern is how a laboratory would recognise the phase. The lines' places follow from the cell by Bragg's law, λ = 2d sin θ, and their strengths from the structure factor F = Σ f·exp(−2π² g·U·g)·exp(2πi g·r), summed over the atoms. Here g is the reciprocal vector of length 1/d, r an atom's place, U its tensor of mean square displacements, and f its scattering strength. For X-rays f starts at the atomic number and falls with sin θ/λ, and for neutrons it's a fixed length, which doesn't grow with the atomic number. Both come from standard tables for neutral, natural atoms. The wavelength is set to λ = 1.5406 Å (copper Kα₁) throughout.

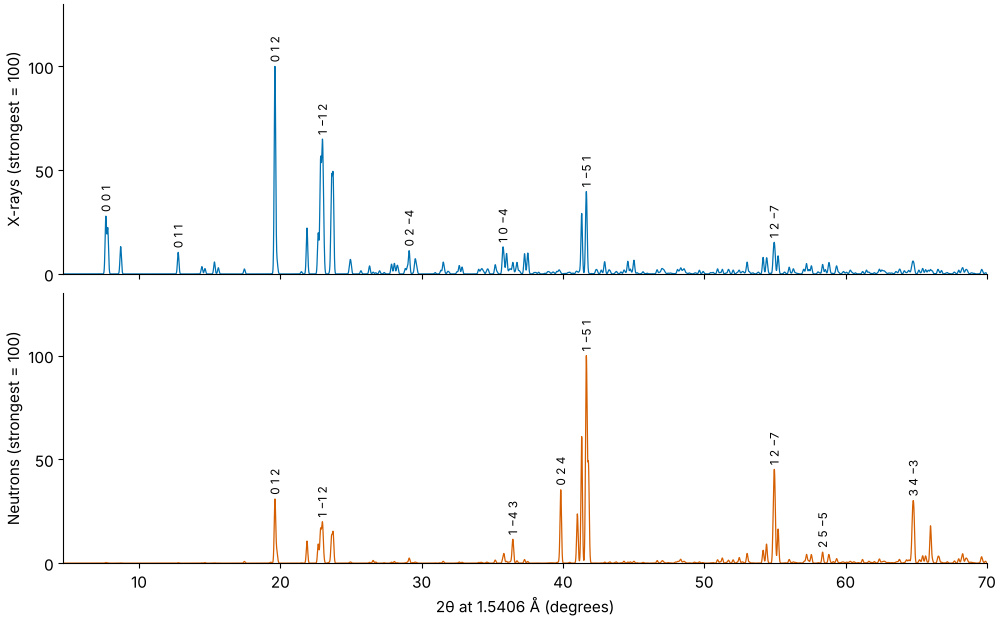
The calculated powder pattern of S2, for X-rays (top) and neutrons (bottom). Lines are given a full width of 0.12°, and some strong peaks are labelled, in the conventional cell of S2, by the reflection that adds the most at their top.

## Polymorph S2

DFT's static cell, in P-1, has a = 5.008, b = 12.181 and c = 12.401 Å, with α = 111.4°, β = 90.4° and γ = 90.1°. No thermal expansion could be calculated for it, so that cell is used, and a warm sample's lines would shift.

### Thermal motion

An atom of mass m has U = Σ E·e·e*/(m·ω²), averaged over the mesh's wave vectors and summed over the branches, where E is a mode's energy with its zero-point part and e the atom's part of its eigenvector. These come from the learned potential's harmonic phonons, on a mesh of 12×6×6. A finite mesh misses a little of the longest waves' motion. At 300 K the distinct sites have the following, in Å², with B = 8π²U for the mean.

| Element and Wyckoff letter | x | y | z | Least U | Middle | Greatest | Mean U | B |
| --- | --- | --- | --- | --- | --- | --- | --- | --- |
| F i | 0.4049 | 0.4452 | 0.6568 | 0.0254 | 0.0489 | 0.0595 | 0.0446 | 3.52 |
| F i | 0.0530 | 0.4717 | 0.3808 | 0.0274 | 0.0525 | 0.0567 | 0.0455 | 3.59 |
| F i | 0.9491 | 0.6134 | 0.0776 | 0.0274 | 0.0420 | 0.0543 | 0.0412 | 3.26 |
| F i | 0.3903 | 0.9887 | 0.3929 | 0.0271 | 0.0386 | 0.0641 | 0.0433 | 3.42 |
| F i | 0.8980 | 0.8800 | 0.4390 | 0.0257 | 0.0492 | 0.0639 | 0.0463 | 3.65 |
| F i | 0.6067 | 0.4701 | 0.8844 | 0.0254 | 0.0499 | 0.0657 | 0.0470 | 3.71 |
| F i | 0.9158 | 0.7771 | 0.9735 | 0.0223 | 0.0377 | 0.0452 | 0.0351 | 2.77 |
| F i | 0.5500 | 0.7378 | 0.2476 | 0.0274 | 0.0445 | 0.0548 | 0.0422 | 3.34 |
| F i | 0.1052 | 0.2843 | 0.4765 | 0.0272 | 0.0478 | 0.0612 | 0.0454 | 3.59 |
| F i | 0.5869 | 0.9264 | 0.1736 | 0.0221 | 0.0385 | 0.0454 | 0.0353 | 2.79 |
| F i | 0.0794 | 0.0249 | 0.1008 | 0.0179 | 0.0212 | 0.0337 | 0.0243 | 1.92 |
| F i | 0.4509 | 0.3433 | 0.2124 | 0.0270 | 0.0542 | 0.0632 | 0.0482 | 3.80 |
| F i | 0.9005 | 0.1754 | 0.7979 | 0.0250 | 0.0426 | 0.0518 | 0.0398 | 3.14 |
| F i | 0.0500 | 0.9263 | 0.6523 | 0.0274 | 0.0582 | 0.0609 | 0.0488 | 3.85 |
| F i | 0.1018 | 0.7381 | 0.7467 | 0.0255 | 0.0435 | 0.0617 | 0.0435 | 3.44 |
| F i | 0.6029 | 0.8453 | 0.6942 | 0.0252 | 0.0440 | 0.0609 | 0.0433 | 3.42 |
| F i | 0.5970 | 0.3002 | 0.9631 | 0.0264 | 0.0428 | 0.0529 | 0.0407 | 3.21 |
| F i | 0.4446 | 0.8013 | 0.4849 | 0.0276 | 0.0508 | 0.0559 | 0.0448 | 3.53 |
| F i | 0.8984 | 0.3391 | 0.7108 | 0.0273 | 0.0463 | 0.0624 | 0.0454 | 3.58 |
| F i | 0.5792 | 0.0985 | 0.0642 | 0.0181 | 0.0213 | 0.0338 | 0.0244 | 1.93 |
| F i | 0.1089 | 0.5667 | 0.8270 | 0.0270 | 0.0402 | 0.0629 | 0.0434 | 3.42 |
| F i | 0.6049 | 0.3895 | 0.4247 | 0.0274 | 0.0469 | 0.0629 | 0.0457 | 3.61 |
| Mo i | 0.7493 | 0.8637 | 0.5668 | 0.0230 | 0.0248 | 0.0302 | 0.0260 | 2.05 |
| Mo i | 0.7506 | 0.3223 | 0.8384 | 0.0240 | 0.0261 | 0.0274 | 0.0258 | 2.04 |
| Mo i | 0.2507 | 0.5911 | 0.7022 | 0.0226 | 0.0252 | 0.0297 | 0.0258 | 2.04 |
| Hf i | 0.2497 | 0.0745 | 0.9631 | 0.0156 | 0.0220 | 0.0252 | 0.0210 | 1.65 |

| T (K) | Mean U of F | Mean U of Mo | Mean U of Hf |
| --- | --- | --- | --- |
| 0 | 0.0061 | 0.0022 | 0.0016 |
| 100 | 0.0153 | 0.0089 | 0.0072 |
| 200 | 0.0283 | 0.0174 | 0.0140 |
| 300 | 0.0417 | 0.0259 | 0.0210 |
| 400 | 0.0553 | 0.0344 | 0.0279 |
| 600 | 0.0825 | 0.0516 | 0.0418 |
| 900 | 0.1234 | 0.0773 | 0.0627 |

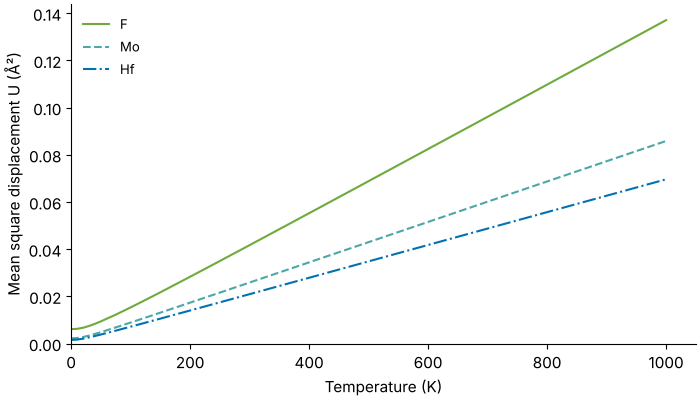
The harmonic mean square displacement along one direction in S2, averaged over directions and over each element's atoms. What remains at 0 K is zero-point motion.

### The strongest X-ray line, worked through

For 0 1 2, d = 4.5210 Å, so 2θ = 19.62° and sin θ/λ = 0.1106 per Å. Each element's sum is over its atoms in the calculated cell of 52, and holds their phases and thermal factors.

| Element | f (electrons) | Sum, real part | Imaginary part |
| --- | --- | --- | --- |
| F | 8.16 | 3.623 | 0.514 |
| Mo | 38.11 | 5.805 | 0.824 |
| Hf | 67.06 | 1.933 | 0.274 |

Adding f times each sum gives |F| = 384.2 electrons. The line's strength is |F|² times the number of equivalent reflections, 2, times the Lorentz and polarisation factor (1 + cos²2θ)/(sin²θ·cos θ) = 66.0. Neutrons have the same form without the factor 1 + cos²2θ.

### Lines

From 2θ = 3.1° to 70°, 175 distinct reflections reach 1% of the strongest for X-rays or for neutrons. These are the 150 strongest. Reflections that overlap are listed apart.

| h k l | d (Å) | 2θ (°) | Equivalents | X-ray F (electrons) | X-ray strength (strongest = 100) | Neutron F (fm) | Neutron strength (strongest = 100) |
| --- | --- | --- | --- | --- | --- | --- | --- |
| 0 0 1 | 11.5457 | 7.65 | 2 | 77.2 | 27.3 | 2.9 | 0.5 |
| 0 1 0 | 11.3416 | 7.79 | 2 | 69.9 | 21.6 | 2.2 | 0.3 |
| 0 1 −1 | 10.1518 | 8.70 | 2 | 61.1 | 13.2 | 2.0 | 0.2 |
| 0 1 1 | 6.9257 | 12.77 | 2 | 80.0 | 10.4 | 4.4 | 0.4 |
| 0 1 −2 | 6.1273 | 14.44 | 2 | 52.9 | 3.6 | 3.7 | 0.2 |
| 0 2 −1 | 6.0354 | 14.67 | 2 | 46.0 | 2.6 | 5.4 | 0.5 |
| 0 0 2 | 5.7729 | 15.34 | 2 | 71.9 | 5.8 | 3.9 | 0.2 |
| 0 2 0 | 5.6708 | 15.61 | 2 | 52.6 | 3.0 | 3.9 | 0.2 |
| 0 2 −2 | 5.0759 | 17.46 | 2 | 53.0 | 2.4 | 10.9 | 1.3 |
| 0 1 2 | 4.5210 | 19.62 | 2 | 384.2 | 100.0 | 75.1 | 50.1 |
| 1 1 −1 | 4.4968 | 19.73 | 2 | 58.7 | 2.3 | 24.7 | 5.4 |
| 1 −1 1 | 4.4861 | 19.77 | 2 | 57.0 | 2.2 | 23.5 | 4.8 |
| 0 2 1 | 4.4837 | 19.79 | 2 | 60.0 | 2.4 | 3.8 | 0.1 |
| 0 3 −1 | 4.0572 | 21.89 | 2 | 202.6 | 22.2 | 49.3 | 17.4 |
| 0 2 −3 | 3.9170 | 22.68 | 2 | 197.5 | 19.5 | 47.3 | 15.0 |
| 1 1 −2 | 3.8896 | 22.84 | 2 | 315.0 | 49.0 | 60.2 | 23.9 |
| 0 3 −2 | 3.8767 | 22.92 | 2 | 181.2 | 16.1 | 34.8 | 7.9 |
| 1 −1 2 | 3.8660 | 22.99 | 2 | 319.8 | 49.9 | 63.9 | 26.7 |
| 1 −2 1 | 3.8555 | 23.05 | 2 | 136.4 | 9.0 | 18.3 | 2.2 |
| 1 2 −1 | 3.8527 | 23.07 | 2 | 136.5 | 9.0 | 18.8 | 2.3 |
| 0 0 3 | 3.8486 | 23.09 | 2 | 59.6 | 1.7 | 4.1 | 0.1 |
| 1 −2 0 | 3.7628 | 23.63 | 2 | 307.2 | 43.5 | 56.7 | 19.9 |
| 1 2 0 | 3.7450 | 23.74 | 2 | 313.3 | 44.7 | 61.4 | 23.1 |
| 1 2 −2 | 3.5705 | 24.92 | 2 | 106.0 | 4.6 | 10.2 | 0.6 |
| 1 −2 2 | 3.5597 | 24.99 | 2 | 107.0 | 4.7 | 10.7 | 0.6 |
| 0 2 2 | 3.4628 | 25.71 | 2 | 63.2 | 1.5 | 3.3 | 0.1 |
| 0 3 −3 | 3.3839 | 26.32 | 2 | 102.8 | 3.9 | 11.1 | 0.6 |
| −1 2 1 | 3.3522 | 26.57 | 2 | 49.3 | 0.9 | 20.8 | 2.1 |
| 0 1 3 | 3.2968 | 27.02 | 2 | 66.4 | 1.5 | 2.4 | 0.0 |
| 1 1 −3 | 3.1985 | 27.87 | 2 | 120.8 | 4.7 | 12.8 | 0.7 |
| 1 −1 3 | 3.1761 | 28.07 | 2 | 126.5 | 5.1 | 17.3 | 1.3 |
| 1 −3 1 | 3.1559 | 28.25 | 2 | 91.4 | 2.6 | 8.4 | 0.3 |
| 1 3 −1 | 3.1492 | 28.32 | 2 | 87.8 | 2.4 | 5.3 | 0.1 |
| 1 2 −3 | 3.0932 | 28.84 | 2 | 92.3 | 2.6 | 8.8 | 0.3 |
| 1 −2 3 | 3.0778 | 28.99 | 2 | 85.6 | 2.2 | 4.3 | 0.1 |
| 1 3 −2 | 3.0666 | 29.10 | 2 | 77.0 | 1.8 | 3.3 | 0.0 |
| 1 −3 2 | 3.0646 | 29.12 | 2 | 77.7 | 1.8 | 3.6 | 0.1 |
| 1 0 −3 | 3.0639 | 29.12 | 2 | 42.1 | 0.5 | 18.7 | 1.4 |
| 0 2 −4 | 3.0636 | 29.12 | 2 | 157.3 | 7.3 | 24.3 | 2.5 |
| 1 −3 0 | 3.0243 | 29.51 | 2 | 100.3 | 2.9 | 8.9 | 0.3 |
| 0 4 −1 | 3.0207 | 29.55 | 2 | 101.6 | 3.0 | 10.9 | 0.5 |
| 0 4 −2 | 3.0177 | 29.58 | 2 | 85.8 | 2.1 | 3.5 | 0.1 |
| 1 3 0 | 3.0105 | 29.65 | 2 | 101.0 | 2.9 | 10.4 | 0.4 |
| 0 3 −4 | 2.8499 | 31.36 | 2 | 83.8 | 1.8 | 2.9 | 0.0 |
| 0 4 0 | 2.8354 | 31.53 | 2 | 145.9 | 5.3 | 20.1 | 1.4 |
| 0 4 −3 | 2.8281 | 31.61 | 2 | 74.3 | 1.4 | 2.8 | 0.0 |
| −1 3 1 | 2.7393 | 32.66 | 2 | 122.8 | 3.5 | 14.7 | 0.7 |
| 1 3 1 | 2.7232 | 32.86 | 2 | 120.8 | 3.3 | 14.2 | 0.7 |
| 1 1 −4 | 2.6316 | 34.04 | 2 | 102.9 | 2.2 | 13.4 | 0.6 |
| 1 2 −4 | 2.6207 | 34.19 | 2 | 86.4 | 1.6 | 13.4 | 0.6 |
| 1 −1 4 | 2.6139 | 34.28 | 2 | 100.2 | 2.1 | 11.4 | 0.4 |
| 0 4 1 | 2.5468 | 35.21 | 2 | 150.4 | 4.4 | 28.9 | 2.4 |
| 1 0 −4 | 2.5098 | 35.75 | 2 | 242.3 | 11.2 | 32.2 | 2.9 |
| 2 0 0 | 2.5041 | 35.83 | 2 | 178.4 | 6.0 | 48.9 | 6.8 |
| 1 0 4 | 2.4919 | 36.01 | 2 | 230.0 | 9.9 | 22.5 | 1.4 |
| 0 2 −5 | 2.4776 | 36.23 | 2 | 89.7 | 1.5 | 10.1 | 0.3 |
| 1 −4 0 | 2.4725 | 36.31 | 2 | 89.3 | 1.5 | 17.2 | 0.8 |
| 1 4 −3 | 2.4640 | 36.43 | 2 | 118.6 | 2.6 | 61.0 | 10.2 |
| 1 −4 3 | 2.4612 | 36.48 | 2 | 117.2 | 2.5 | 61.8 | 10.4 |
| 0 1 −5 | 2.4437 | 36.75 | 2 | 141.3 | 3.6 | 24.8 | 1.7 |
| −1 3 2 | 2.4098 | 37.28 | 2 | 237.8 | 9.8 | 32.9 | 2.8 |
| 0 3 −5 | 2.3979 | 37.48 | 2 | 87.0 | 1.3 | 11.2 | 0.3 |
| 1 3 2 | 2.3949 | 37.52 | 2 | 219.6 | 8.2 | 17.9 | 0.8 |
| 0 5 0 | 2.2683 | 39.70 | 2 | 95.1 | 1.4 | 18.9 | 0.8 |
| 0 2 4 | 2.2605 | 39.85 | 2 | 49.6 | 0.4 | 157.7 | 57.9 |
| −2 1 2 | 2.1984 | 41.02 | 2 | 78.5 | 0.9 | 132.6 | 38.9 |
| 2 1 2 | 2.1828 | 41.33 | 2 | 458.5 | 29.0 | 214.1 | 100.0 |
| 1 3 −5 | 2.1675 | 41.63 | 2 | 403.9 | 22.1 | 204.5 | 90.0 |
| 1 −5 1 | 2.1652 | 41.68 | 2 | 403.5 | 22.0 | 204.7 | 90.0 |
| 1 5 −1 | 2.1596 | 41.79 | 2 | 31.4 | 0.1 | 136.3 | 39.7 |
| 1 −3 5 | 2.1581 | 41.82 | 2 | 31.9 | 0.1 | 135.7 | 39.3 |
| 2 −3 1 | 2.1330 | 42.34 | 2 | 110.7 | 1.6 | 5.9 | 0.1 |
| 2 3 −1 | 2.1288 | 42.43 | 2 | 104.9 | 1.4 | 0.1 | 0.0 |
| 2 2 −3 | 2.1148 | 42.72 | 2 | 112.3 | 1.6 | 8.0 | 0.1 |
| 2 −2 3 | 2.1049 | 42.93 | 2 | 107.3 | 1.5 | 3.6 | 0.0 |
| 2 3 −2 | 2.1041 | 42.95 | 2 | 112.4 | 1.6 | 4.6 | 0.0 |
| 1 0 −5 | 2.1036 | 42.96 | 2 | 106.7 | 1.4 | 16.5 | 0.6 |
| 2 −3 2 | 2.1028 | 42.98 | 2 | 112.2 | 1.6 | 4.5 | 0.0 |
| 0 5 1 | 2.0864 | 43.33 | 2 | 101.0 | 1.3 | 21.2 | 0.9 |
| 0 5 −5 | 2.0304 | 44.59 | 2 | 224.2 | 5.8 | 20.9 | 0.8 |
| 0 1 −6 | 2.0228 | 44.77 | 2 | 131.8 | 2.0 | 23.0 | 1.0 |
| 0 6 −3 | 2.0118 | 45.03 | 2 | 228.5 | 5.9 | 26.6 | 1.3 |
| 2 2 −4 | 1.9448 | 46.67 | 2 | 137.0 | 2.0 | 32.5 | 1.9 |
| 2 −2 4 | 1.9330 | 46.97 | 2 | 120.8 | 1.5 | 16.9 | 0.5 |
| 0 5 2 | 1.8895 | 48.12 | 2 | 122.1 | 1.5 | 21.8 | 0.8 |
| 2 −4 0 | 1.8814 | 48.34 | 2 | 137.0 | 1.8 | 37.0 | 2.3 |
| 2 4 0 | 1.8725 | 48.58 | 2 | 121.8 | 1.4 | 21.7 | 0.8 |
| −2 4 1 | 1.7910 | 50.95 | 2 | 132.8 | 1.5 | 39.7 | 2.4 |
| 2 4 1 | 1.7802 | 51.28 | 2 | 144.1 | 1.8 | 51.2 | 3.9 |
| 2 1 −5 | 1.7557 | 52.05 | 2 | 131.6 | 1.4 | 41.4 | 2.5 |
| 2 −1 5 | 1.7422 | 52.48 | 2 | 143.7 | 1.7 | 54.9 | 4.4 |
| 0 4 −7 | 1.7253 | 53.03 | 2 | 251.0 | 4.9 | 71.3 | 7.3 |
| −1 1 6 | 1.6921 | 54.16 | 2 | 207.7 | 3.2 | 43.4 | 2.6 |
| 0 7 −1 | 1.6917 | 54.17 | 2 | 248.3 | 4.6 | 73.9 | 7.5 |
| −2 2 4 | 1.6850 | 54.41 | 2 | 287.4 | 6.1 | 102.5 | 14.4 |
| 1 1 6 | 1.6831 | 54.48 | 2 | 187.7 | 2.6 | 22.3 | 0.7 |
| 2 2 4 | 1.6710 | 54.90 | 2 | 335.9 | 8.2 | 159.5 | 34.3 |
| 1 2 −7 | 1.6693 | 54.96 | 2 | 296.8 | 6.4 | 157.0 | 33.2 |
| −1 6 1 | 1.6681 | 55.00 | 2 | 297.4 | 6.4 | 158.5 | 33.8 |
| 1 6 1 | 1.6621 | 55.22 | 2 | 245.4 | 4.3 | 100.9 | 13.6 |
| 1 −2 7 | 1.6616 | 55.24 | 2 | 245.6 | 4.3 | 101.2 | 13.7 |
| −1 4 4 | 1.6404 | 56.01 | 2 | 202.4 | 2.8 | 44.6 | 2.6 |
| 1 4 4 | 1.6324 | 56.31 | 2 | 185.0 | 2.3 | 26.0 | 0.9 |
| 3 1 −2 | 1.6133 | 57.04 | 2 | 171.1 | 1.9 | 9.5 | 0.1 |
| 3 −1 2 | 1.6082 | 57.24 | 2 | 217.1 | 3.1 | 63.3 | 5.1 |
| 1 6 −6 | 1.6044 | 57.38 | 2 | 50.1 | 0.2 | 36.0 | 1.6 |
| 3 −2 0 | 1.6035 | 57.42 | 2 | 168.8 | 1.9 | 8.0 | 0.1 |
| 3 2 0 | 1.5994 | 57.58 | 2 | 220.5 | 3.2 | 68.7 | 5.9 |
| 2 1 −6 | 1.5796 | 58.37 | 2 | 138.1 | 1.2 | 54.1 | 3.6 |
| 2 5 −5 | 1.5794 | 58.38 | 2 | 228.9 | 3.3 | 63.4 | 4.9 |
| 2 −5 5 | 1.5748 | 58.57 | 2 | 180.2 | 2.0 | 7.6 | 0.1 |
| 2 −6 3 | 1.5689 | 58.81 | 2 | 229.6 | 3.3 | 67.0 | 5.4 |
| 2 6 −3 | 1.5678 | 58.86 | 2 | 175.4 | 1.9 | 2.4 | 0.0 |
| 2 −1 6 | 1.5675 | 58.87 | 2 | 121.1 | 0.9 | 34.7 | 1.5 |
| 1 7 −5 | 1.5560 | 59.35 | 2 | 179.4 | 2.0 | 36.7 | 1.6 |
| 1 −7 5 | 1.5550 | 59.39 | 2 | 184.1 | 2.1 | 42.8 | 2.2 |
| −2 5 2 | 1.5132 | 61.20 | 2 | 127.3 | 0.9 | 50.3 | 2.9 |
| 0 3 6 | 1.5070 | 61.48 | 2 | 179.0 | 1.8 | 0.0 | 0.0 |
| 1 6 −7 | 1.4870 | 62.40 | 2 | 185.7 | 1.9 | 51.4 | 2.9 |
| 1 −6 7 | 1.4837 | 62.55 | 2 | 162.8 | 1.4 | 23.8 | 0.6 |
| 1 −8 3 | 1.4576 | 63.81 | 2 | 179.6 | 1.7 | 50.1 | 2.7 |
| 1 8 −3 | 1.4561 | 63.88 | 2 | 159.7 | 1.3 | 24.7 | 0.7 |
| 3 0 −4 | 1.4503 | 64.16 | 2 | 169.0 | 1.5 | 23.3 | 0.6 |
| 1 −8 2 | 1.4472 | 64.32 | 2 | 56.7 | 0.2 | 48.6 | 2.5 |
| 0 0 8 | 1.4432 | 64.52 | 2 | 117.2 | 0.7 | 38.5 | 1.6 |
| 3 0 4 | 1.4400 | 64.68 | 2 | 210.1 | 2.2 | 78.2 | 6.4 |
| 3 4 −3 | 1.4385 | 64.76 | 2 | 279.9 | 3.9 | 181.4 | 34.5 |
| 3 −4 3 | 1.4368 | 64.84 | 2 | 279.0 | 3.9 | 181.7 | 34.6 |
| −3 3 2 | 1.4300 | 65.18 | 2 | 168.2 | 1.4 | 26.1 | 0.7 |
| 1 5 −8 | 1.4286 | 65.26 | 2 | 51.3 | 0.1 | 45.3 | 2.1 |
| 2 4 −7 | 1.4246 | 65.46 | 2 | 216.6 | 2.3 | 71.1 | 5.2 |
| 3 3 2 | 1.4207 | 65.67 | 2 | 203.4 | 2.0 | 74.1 | 5.6 |
| 2 −4 7 | 1.4169 | 65.86 | 2 | 175.8 | 1.5 | 20.4 | 0.4 |
| 0 8 −6 | 1.4140 | 66.01 | 2 | 196.6 | 1.9 | 169.1 | 29.2 |
| −2 5 3 | 1.4120 | 66.12 | 2 | 111.4 | 0.6 | 41.0 | 1.7 |
| 2 −7 1 | 1.4042 | 66.54 | 2 | 206.6 | 2.0 | 64.1 | 4.2 |
| 2 5 3 | 1.4026 | 66.62 | 2 | 127.9 | 0.8 | 62.3 | 3.9 |
| 2 7 −1 | 1.3994 | 66.80 | 2 | 177.7 | 1.5 | 26.5 | 0.7 |
| 2 0 −7 | 1.3827 | 67.71 | 2 | 106.8 | 0.5 | 39.8 | 1.6 |
| 0 3 −9 | 1.3773 | 68.01 | 2 | 199.8 | 1.8 | 58.1 | 3.3 |
| 3 3 −5 | 1.3737 | 68.22 | 2 | 174.8 | 1.4 | 55.3 | 3.0 |
| 2 0 7 | 1.3722 | 68.30 | 2 | 119.7 | 0.6 | 57.6 | 3.2 |
| 3 −5 1 | 1.3721 | 68.30 | 2 | 174.3 | 1.4 | 56.2 | 3.1 |
| 0 6 4 | 1.3689 | 68.49 | 2 | 106.7 | 0.5 | 37.2 | 1.3 |
| 3 5 −1 | 1.3679 | 68.55 | 2 | 168.9 | 1.3 | 48.7 | 2.3 |
| 3 −3 5 | 1.3665 | 68.62 | 2 | 167.4 | 1.2 | 47.7 | 2.2 |
| 0 7 −8 | 1.3497 | 69.60 | 2 | 93.5 | 0.4 | 39.4 | 1.5 |
| 0 9 −4 | 1.3495 | 69.61 | 2 | 94.4 | 0.4 | 40.3 | 1.5 |
| 0 8 1 | 1.3489 | 69.65 | 2 | 187.7 | 1.5 | 49.9 | 2.4 |
| 0 8 −7 | 1.3447 | 69.90 | 2 | 103.9 | 0.5 | 39.1 | 1.4 |

## Limits

As a test, six supercells were drawn from the harmonic phonons' own distribution of displacements, with zero-point motion. This is the rms force that the harmonic constants miss in them, as a share of the whole, at the first of 100, 300 and 600 K where it passes 40%. The test's supercell is smaller than the phonons', and has harmonic constants of its own. A large share need not shift an element's mean frequency much.

| T (K) | All atoms of S2 | F | Mo | Hf |
| --- | --- | --- | --- | --- |
| 300 | 45% | 50% | 34% | 36% |

Texture, absorption, anomalous scattering and diffuse scattering are left out. No thermal expansion could be calculated for S2, so its cell is the static one, and a warm sample's lines would shift. With the force constants interpolated between the supercell's own wave vectors, S2 has imaginary modes down to 0.70i THz, which are left out of any sum that meets them. At q = (−1/21, −5/21, −2/21) in the conventional cell's reciprocal axes, interpolation gives 0.70i THz, and a supercell that holds that wave vector gives 0.32 THz. So that mode is an artefact of the interpolation. False softness tends to overstate the atoms' thermal motion, and makes other values that hang on the lowest modes less sure. In S2 45% of the rms force at 300 K isn't harmonic, so its values at that temperature and above are rough. No separate long-range electric term is added to the phonons, so the splitting of longitudinal from transverse optical modes is missing at Γ and rough near it.
